# Isotope shifts of the vibrations: Na2Cu4TeCl8, polymorph S777

The nominal charges in Na2Cu4TeCl8 are Na +1, Cu +2, Te -2 and Cl -1.

The modes are from r²SCAN+rVV10 with a Hubbard U of 2.97 eV on Cu, in our DFT code. The log of the vibrations tells of the spins and the U.

Changing an isotope changes the masses and leaves the force constants alone, so the shifts show which atoms each line belongs to. The dynamical matrix was built again from the force constants that were calculated for the vibrations at Γ, with each of the elements below in turn given another mass, and modes were paired by the overlap of their eigenvectors. A star marks a pair whose squared overlap is under 0.7, where the new mass mixes neighbouring modes and the shift means little. The masses are physical constants.

| Element | Usual mass (amu) | Substituted mass (amu) |
| --- | --- | --- |
| Cl | 35.450 | 36.966 |
| Cu | 63.546 | 64.928 |
| Te | 127.600 | 129.906 |

| cm⁻¹ | Symmetry | Cl's share (%), and shift with ³⁷Cl (cm⁻¹) | Cu's share (%), and shift with ⁶⁵Cu (cm⁻¹) | Te's share (%), and shift with ¹³⁰Te (cm⁻¹) |
| --- | --- | --- | --- | --- |
| 40.2 | A | 31, -0.26 | 59, -0.25 | 6, -0.02 |
| 44.1 | A | 37, -0.35 | 60, -0.29 | 1, 0.00 |
| 47.0 | A | 44, -0.44 | 30, -0.15 | 11, -0.05 |
| 49.8 | A | 39, -0.40 | 26, -0.14 | 14, -0.06 |
| 55.1 | A | 35, -0.40 | 43, -0.26 | 20, -0.10 |
| 61.2 | A | 45, -0.56 | 31, -0.20 | 23, -0.13 |
| 66.3 | A | 28, -0.39 | 64, -0.46 | 0, 0.00 |
| 70.7 | A | 28, -0.43 | 48, -0.37 | 18, -0.11 |
| 78.6 | A | 47, -0.84 | 38, -0.32 | 7, -0.05 |
| 80.5 | A | 55, -0.89 | 26, -0.22 | 1, -0.01 |
| 83.7 | A | 41, -0.71 | 25, -0.22 | 16, -0.12 |
| 89.4 | A | 54, -1.01 | 35, -0.34 | 4, -0.03 |
| 98.3 | A | 51, -1.05 | 24, -0.25 | 4, -0.04 |
| 101.5 | A | 72, -1.52 | 13, -0.14 | 1, -0.01 |
| 109.7 | A | 46, -1.05 | 43, -0.51 | 2, -0.02 |
| 121.0 | A | 49, -1.31 | 17, -0.22 | 3, -0.03 |
| 126.0 | A | 51, -1.44 | 19, -0.27 | 3, -0.03 |
| 127.8 | A | 60, -1.52 | 17, -0.23 | 3, -0.04 |
| 131.6 | A | 66, -1.79 | 22, -0.30 | 3, -0.04 |
| 134.9 | A | 69, -1.90 | 20, -0.29 | 1, -0.01 |
| 145.8 | A | 50, -1.52 | 43, -0.67 | 0, -0.01 |
| 150.0 | A | 2, -0.05 | 61, -0.98 | 37, -0.49 |
| 162.6 | A | 62, -2.09 | 15, -0.27 | 16, -0.23 |
| 168.0 | A | 50, -1.92 | 21, -0.40 | 14, -0.23 |
| 170.2 | A | 53, -1.72 | 27, -0.46 | 15, -0.20 |
| 173.0 | A | 76, -2.74 | 19, -0.35 | 1, -0.01 |
| 184.7 | A | 78, -3.03 | 7, -0.13 | 6, -0.10 |
| 185.8 | A | 19, -0.66 | 1, -0.02 | 0, 0.00 |
| 197.2 | A | 79, -3.23 | 10, -0.22 | 6, -0.11 |
| 212.2 | A | 54, -2.46 | 32, -0.72 | 1, -0.01 |
| 226.9 | A | 42, -1.99 | 21, -0.51 | 0, 0.00 |
| 228.5 | A | 54, -2.57 | 6, -0.13 | 1, -0.01 |
| 235.4 | A | 70, -3.34 | 15, -0.38 | 1, -0.03 |
| 241.6 | A | 68, -3.40 | 22, -0.57 | 0, 0.00 |
| 247.0 | A | 59, -3.02 | 28, -0.75 | 1, -0.02 |
| 252.0 | A | 75, -3.92 | 15, -0.40 | 2, -0.05 |
| 252.2 | A | 72, -3.81 | 17, -0.46 | 1, -0.02 |
| 256.8 | A | 68, -3.55 | 5, -0.13 | 3, -0.06 |
| 263.7 | A | 69, -3.75 | 15, -0.41 | 2, -0.04 |
| 272.1 | A | 73, -4.00 | 11, -0.32 | 0, 0.00 |
| 280.9 | A | 75, -4.34 | 24, -0.71 | 0, 0.00 |
| 290.1 | A | 82, -4.88 | 18, -0.53 | 0, 0.00 |

For a small change of mass, or a mode that the element dominates, and unless the mode mixes with a near one of its own symmetry, a shift is close to ω[√(1 − s(1 − m/m′)) − 1], where m and m′ are the two masses and s is the element's share of the kinetic energy. That is exact for a diatomic molecule, and for any mode to first order in the change of mass. For the mode at 290 cm⁻¹ (A) with ³⁷Cl that is 290.1 × [√(1 − 0.821 × 0.0410) − 1] = -4.92 cm⁻¹, against -4.88 from the whole matrix. The shifts are harmonic, and leave out the change of volume and the disorder of a mixture of isotopes.

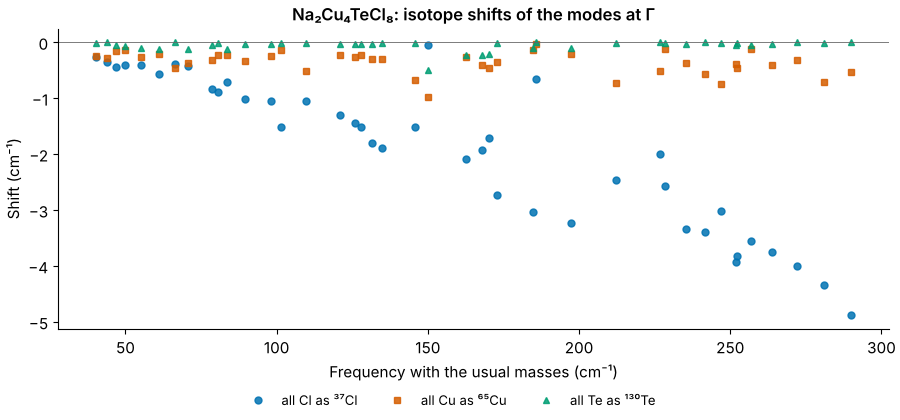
How far each real mode at Γ of polymorph S777 of Na2Cu4TeCl8 moves when all atoms of one element are given another isotope's mass.
